# Photoelasticity: Ba5VSe4N2, polymorph S1

The nominal charges in Ba5VSe4N2 are Ba +2, V +4, Se -2 and N -3.

The modes are from r²SCAN+rVV10 with a Hubbard U of 5.05 eV on V, and the response to a field from HSE06, in our DFT code. The log of the vibrations tells of the spins and the U.

A strain changes the refractive indices. The photoelastic tensor p is the slope of the inverse of ε∞ against the strain.

The relaxed cell was strained in each of the six ways, in both senses, with the atoms held at their fractional places. The stress in GPa, positive in tension, and the forces in eV/Å are from r²SCAN+rVV10 with a Hubbard U of 5.05 eV on V on a mesh of 5×5×2 k-points. ε∞ is from HSE06 on a mesh of 3×3×2. Shears are engineering strains, and tensors are listed as xx, yy, zz, yz, xz and xy. Our DFT code returned:

```
strain xx +1%
stress 0.8985 0.1864 0.2558 0.0000 0.0108 0.0000
ε∞ 5.030773 6.305264 4.989946 0.000000 0.181764 0.000000
N1 0.01510 0.00625 -0.05786
N2 0.01420 0.01394 0.00994
N3 -0.01420 0.01394 -0.00994
N4 -0.01510 0.00625 0.05786
V1 -0.00847 -0.01923 0.01889
V2 0.00847 -0.01923 -0.01889
Se1 -0.00410 0.00111 0.00342
Se2 0.01677 0.00741 0.01641
Se3 -0.01677 0.00741 -0.01641
Se4 0.00410 0.00111 -0.00342
Se5 -0.00244 0.00004 -0.00196
Se6 0.00232 0.00022 0.00607
Se7 0.00244 0.00004 0.00196
Se8 -0.00232 0.00022 -0.00607
Ba1 -0.00186 -0.00027 -0.00428
Ba2 -0.00170 0.00005 0.00844
Ba3 0.00170 0.00005 -0.00844
Ba4 0.00186 -0.00027 0.00428
Ba5 0.07295 -0.00624 0.00735
Ba6 -0.07295 -0.00624 -0.00735
Ba7 -0.00084 -0.00015 0.00231
Ba8 -0.04310 -0.00311 0.03676
Ba9 0.04310 -0.00311 -0.03676
Ba10 0.00084 -0.00015 -0.00231

strain xx -1%
stress -1.0014 -0.1945 -0.2655 0.0000 -0.0084 0.0000
ε∞ 5.120164 6.377319 5.024077 0.000000 0.178738 0.000000
N1 -0.02430 -0.00501 0.05537
N2 -0.01402 -0.01190 -0.01098
N3 0.01402 -0.01190 0.01098
N4 0.02430 -0.00501 -0.05537
V1 0.01251 0.01588 -0.01401
V2 -0.01251 0.01588 0.01401
Se1 0.00455 -0.00162 -0.00271
Se2 -0.02107 -0.00875 -0.01425
Se3 0.02107 -0.00875 0.01425
Se4 -0.00455 -0.00162 0.00271
Se5 0.00260 -0.00001 0.00143
Se6 -0.00201 -0.00007 -0.00557
Se7 -0.00260 -0.00001 -0.00143
Se8 0.00201 -0.00007 0.00557
Ba1 0.00204 0.00033 0.00559
Ba2 0.00193 -0.00006 -0.00873
Ba3 -0.00193 -0.00006 0.00873
Ba4 -0.00204 0.00033 -0.00559
Ba5 -0.08059 0.00739 -0.00915
Ba6 0.08059 0.00739 0.00915
Ba7 0.00043 0.00019 -0.00291
Ba8 0.04705 0.00363 -0.04214
Ba9 -0.04705 0.00363 0.04214
Ba10 -0.00043 0.00019 0.00291

strain yy +1%
stress 0.1862 1.2112 0.1970 0.0000 0.0425 0.0000
ε∞ 5.053942 6.336062 4.993715 0.000000 0.180333 0.000000
N1 0.01353 -0.01135 -0.00560
N2 -0.00088 -0.01327 -0.00377
N3 0.00088 -0.01327 0.00377
N4 -0.01353 -0.01135 0.00560
V1 -0.12432 -0.01738 0.00838
V2 0.12432 -0.01738 -0.00838
Se1 0.00583 -0.00083 -0.01277
Se2 0.00087 0.00379 -0.00826
Se3 -0.00087 0.00379 0.00826
Se4 -0.00583 -0.00083 0.01277
Se5 0.00266 -0.00004 -0.00529
Se6 -0.00220 -0.00561 0.02151
Se7 -0.00266 -0.00004 0.00529
Se8 0.00220 -0.00561 -0.02151
Ba1 0.00117 0.00077 -0.00301
Ba2 -0.00122 -0.00021 -0.00336
Ba3 0.00122 -0.00021 0.00336
Ba4 -0.00117 0.00077 0.00301
Ba5 0.02088 -0.00685 -0.00884
Ba6 -0.02088 -0.00685 0.00884
Ba7 -0.00021 0.00228 0.00468
Ba8 0.00337 0.04873 0.03262
Ba9 -0.00337 0.04873 -0.03262
Ba10 0.00021 0.00228 -0.00468

strain yy -1%
stress -0.1948 -1.3509 -0.2058 0.0000 -0.0484 0.0000
ε∞ 5.096036 6.352081 5.020332 0.000000 0.180353 0.000000
N1 -0.01456 0.01708 0.00118
N2 0.00131 0.01938 0.00334
N3 -0.00131 0.01938 -0.00334
N4 0.01456 0.01708 -0.00118
V1 0.14458 0.01075 0.00171
V2 -0.14458 0.01075 -0.00171
Se1 -0.00693 0.00072 0.01593
Se2 -0.00151 -0.00390 0.00972
Se3 0.00151 -0.00390 -0.00972
Se4 0.00693 0.00072 -0.01593
Se5 -0.00332 0.00008 0.00638
Se6 0.00318 0.00622 -0.02330
Se7 0.00332 0.00008 -0.00638
Se8 -0.00318 0.00622 0.02330
Ba1 -0.00179 -0.00082 0.00641
Ba2 0.00163 0.00022 0.00310
Ba3 -0.00163 0.00022 -0.00310
Ba4 0.00179 -0.00082 -0.00641
Ba5 -0.02107 0.00729 0.00791
Ba6 0.02107 0.00729 -0.00791
Ba7 -0.00005 -0.00295 -0.00310
Ba8 -0.00447 -0.05406 -0.03901
Ba9 0.00447 -0.05406 0.03901
Ba10 0.00005 -0.00295 0.00310

strain zz +1%
stress 0.2541 0.1967 1.0259 0.0000 0.0864 0.0000
ε∞ 5.061070 6.347242 4.963375 0.000000 0.179880 0.000000
N1 -0.10091 0.03246 -0.20322
N2 0.01633 0.03068 0.01321
N3 -0.01633 0.03068 -0.01321
N4 0.10091 0.03246 0.20322
V1 0.06760 -0.07369 0.16053
V2 -0.06760 -0.07369 -0.16053
Se1 0.00669 0.00103 0.00310
Se2 -0.03468 0.00733 0.02807
Se3 0.03468 0.00733 -0.02807
Se4 -0.00669 0.00103 -0.00310
Se5 0.00238 0.00047 -0.02478
Se6 -0.00092 0.00616 0.02688
Se7 -0.00238 0.00047 0.02478
Se8 0.00092 0.00616 -0.02688
Ba1 0.00055 0.00135 0.03728
Ba2 -0.00051 -0.00017 0.02168
Ba3 0.00051 -0.00017 -0.02168
Ba4 -0.00055 0.00135 -0.03728
Ba5 0.02401 0.00199 -0.05136
Ba6 -0.02401 0.00199 0.05136
Ba7 -0.01048 -0.00852 0.02923
Ba8 0.02345 0.00094 -0.02811
Ba9 -0.02345 0.00094 0.02811
Ba10 0.01048 -0.00852 -0.02923

strain zz -1%
stress -0.2674 -0.2060 -1.1343 0.0000 -0.0962 0.0000
ε∞ 5.088937 6.338312 5.053405 0.000000 0.180865 0.000000
N1 0.10870 -0.03521 0.20648
N2 -0.01790 -0.03259 -0.01532
N3 0.01790 -0.03259 0.01532
N4 -0.10870 -0.03521 -0.20648
V1 -0.07008 0.07929 -0.16783
V2 0.07008 0.07929 0.16783
Se1 -0.00761 -0.00134 -0.00214
Se2 0.03577 -0.00856 -0.02634
Se3 -0.03577 -0.00856 0.02634
Se4 0.00761 -0.00134 0.00214
Se5 -0.00255 -0.00053 0.02761
Se6 0.00110 -0.00700 -0.02722
Se7 0.00255 -0.00053 -0.02761
Se8 -0.00110 -0.00700 0.02722
Ba1 0.00002 -0.00128 -0.03943
Ba2 0.00027 0.00022 -0.02382
Ba3 -0.00027 0.00022 0.02382
Ba4 -0.00002 -0.00128 0.03943
Ba5 -0.02512 -0.00166 0.05735
Ba6 0.02512 -0.00166 -0.05735
Ba7 0.01241 0.00937 -0.03246
Ba8 -0.02671 -0.00071 0.03428
Ba9 0.02671 -0.00071 -0.03428
Ba10 -0.01241 0.00937 0.03246

strain yz +2%
stress 0.0037 -0.0057 0.0009 0.4297 -0.0030 0.0907
ε∞ 5.075778 6.345791 5.008216 0.035080 0.180555 0.014104
N1 0.02122 -0.05938 0.06129
N2 0.02324 0.01685 0.02457
N3 0.02293 -0.01388 0.02414
N4 0.02028 0.06196 0.06719
V1 -0.03557 -0.01955 -0.08696
V2 -0.04477 0.01408 -0.09464
Se1 -0.00119 -0.01167 -0.00157
Se2 -0.00964 0.01150 0.01853
Se3 -0.00855 -0.01166 0.01587
Se4 -0.00059 0.01129 -0.00217
Se5 -0.00026 0.00032 -0.00636
Se6 -0.00025 0.00479 0.00940
Se7 0.00006 -0.00036 -0.00562
Se8 -0.00104 -0.00451 0.00776
Ba1 -0.00073 0.00121 0.00641
Ba2 0.00008 -0.00537 0.00462
Ba3 -0.00007 0.00531 0.00424
Ba4 -0.00087 -0.00104 0.00379
Ba5 0.00586 -0.02812 -0.00645
Ba6 0.00482 0.02970 -0.00481
Ba7 -0.00069 0.00574 -0.00418
Ba8 0.00118 0.06681 -0.01911
Ba9 0.00479 -0.06802 -0.01057
Ba10 -0.00024 -0.00599 -0.00535

strain yz -2%
stress 0.0037 -0.0057 0.0009 -0.4297 -0.0030 -0.0907
ε∞ 5.075766 6.345636 5.008214 -0.035076 0.180548 -0.014091
N1 -0.02028 0.06196 -0.06719
N2 -0.02293 -0.01388 -0.02414
N3 -0.02324 0.01685 -0.02457
N4 -0.02122 -0.05938 -0.06129
V1 0.04477 0.01408 0.09464
V2 0.03557 -0.01955 0.08696
Se1 0.00059 0.01129 0.00217
Se2 0.00855 -0.01166 -0.01587
Se3 0.00964 0.01150 -0.01853
Se4 0.00119 -0.01167 0.00157
Se5 -0.00006 -0.00036 0.00562
Se6 0.00104 -0.00451 -0.00776
Se7 0.00026 0.00032 0.00636
Se8 0.00025 0.00479 -0.00940
Ba1 0.00087 -0.00104 -0.00379
Ba2 0.00007 0.00531 -0.00424
Ba3 -0.00008 -0.00537 -0.00462
Ba4 0.00073 0.00121 -0.00641
Ba5 -0.00482 0.02970 0.00481
Ba6 -0.00586 -0.02812 0.00645
Ba7 0.00024 -0.00599 0.00535
Ba8 -0.00479 -0.06802 0.01057
Ba9 -0.00118 0.06681 0.01911
Ba10 0.00069 0.00574 0.00418

strain xz +2%
stress 0.0148 0.0936 0.1733 0.0000 0.5069 0.0000
ε∞ 5.086149 6.312965 5.014079 0.000000 0.199283 0.000000
N1 -0.09608 0.01774 -0.20360
N2 0.01751 0.01251 0.01250
N3 -0.01751 0.01251 -0.01250
N4 0.09608 0.01774 0.20360
V1 -0.01826 -0.02992 0.13158
V2 0.01826 -0.02992 -0.13158
Se1 -0.00259 -0.00174 0.02223
Se2 0.05787 -0.00449 -0.07640
Se3 -0.05787 -0.00449 0.07640
Se4 0.00259 -0.00174 -0.02223
Se5 -0.00821 -0.00010 -0.00257
Se6 -0.00162 0.00138 0.01181
Se7 0.00821 -0.00010 0.00257
Se8 0.00162 0.00138 -0.01181
Ba1 -0.01091 -0.00051 0.00659
Ba2 0.01295 0.00000 -0.00151
Ba3 -0.01295 0.00000 0.00151
Ba4 0.01091 -0.00051 -0.00659
Ba5 0.01080 0.00327 -0.01137
Ba6 -0.01080 0.00327 0.01137
Ba7 0.00244 0.00024 -0.00677
Ba8 0.05223 0.00164 0.02637
Ba9 -0.05223 0.00164 -0.02637
Ba10 -0.00244 0.00024 0.00677

strain xz -2%
stress -0.0238 -0.0880 -0.1912 0.0000 -0.5069 0.0000
ε∞ 5.067732 6.373345 5.003779 0.000000 0.161139 0.000000
N1 0.09612 -0.01832 0.21058
N2 -0.01923 -0.01342 -0.01529
N3 0.01923 -0.01342 0.01529
N4 -0.09612 -0.01832 -0.21058
V1 0.01979 0.03138 -0.12467
V2 -0.01979 0.03138 0.12467
Se1 0.00234 0.00151 -0.02212
Se2 -0.05310 0.00356 0.06873
Se3 0.05310 0.00356 -0.06873
Se4 -0.00234 0.00151 0.02212
Se5 0.00782 0.00013 0.00250
Se6 0.00232 -0.00116 -0.00986
Se7 -0.00782 0.00013 -0.00250
Se8 -0.00232 -0.00116 0.00986
Ba1 0.01096 0.00045 -0.00516
Ba2 -0.01290 -0.00003 0.00183
Ba3 0.01290 -0.00003 -0.00183
Ba4 -0.01096 0.00045 0.00516
Ba5 -0.01254 -0.00256 0.00977
Ba6 0.01254 -0.00256 -0.00977
Ba7 -0.00137 -0.00036 0.00574
Ba8 -0.05721 -0.00118 -0.03429
Ba9 0.05721 -0.00118 0.03429
Ba10 0.00137 -0.00036 -0.00574

strain xy +2%
stress -0.0017 -0.0085 0.0054 0.0907 -0.0009 0.4303
ε∞ 5.074467 6.341225 5.008204 0.002940 0.180371 0.042521
N1 0.01548 0.01674 0.04485
N2 0.00562 -0.04393 0.01151
N3 0.00803 0.04792 0.01314
N4 0.01855 -0.01340 0.04886
V1 -0.02377 -0.24964 -0.03473
V2 -0.04242 0.24311 -0.04972
Se1 0.00112 0.00538 0.00122
Se2 0.01951 -0.00771 -0.01418
Se3 0.02080 0.00687 -0.01554
Se4 0.00083 -0.00567 -0.00064
Se5 0.00022 0.00060 0.00054
Se6 0.00097 -0.00178 0.00066
Se7 0.00004 -0.00056 0.00051
Se8 0.00115 0.00170 0.00028
Ba1 0.00011 0.00134 0.00126
Ba2 0.00020 -0.00144 0.00004
Ba3 0.00009 0.00144 0.00005
Ba4 0.00032 -0.00123 -0.00124
Ba5 -0.01450 0.04375 -0.00008
Ba6 -0.01511 -0.04213 0.00155
Ba7 -0.00086 0.00371 -0.00132
Ba8 0.00205 0.00094 -0.00519
Ba9 0.00237 -0.00235 -0.00073
Ba10 -0.00080 -0.00364 -0.00108

strain xy -2%
stress -0.0017 -0.0085 0.0054 -0.0907 -0.0009 -0.4303
ε∞ 5.074462 6.341158 5.008205 -0.002939 0.180369 -0.042506
N1 -0.01855 -0.01340 -0.04886
N2 -0.00803 0.04792 -0.01314
N3 -0.00562 -0.04393 -0.01151
N4 -0.01548 0.01674 -0.04485
V1 0.04242 0.24311 0.04972
V2 0.02377 -0.24964 0.03473
Se1 -0.00083 -0.00567 0.00064
Se2 -0.02080 0.00687 0.01554
Se3 -0.01951 -0.00771 0.01418
Se4 -0.00112 0.00538 -0.00122
Se5 -0.00004 -0.00056 -0.00051
Se6 -0.00115 0.00170 -0.00028
Se7 -0.00022 0.00060 -0.00054
Se8 -0.00097 -0.00178 -0.00066
Ba1 -0.00032 -0.00123 0.00124
Ba2 -0.00009 0.00144 -0.00005
Ba3 -0.00020 -0.00144 -0.00004
Ba4 -0.00011 0.00134 -0.00125
Ba5 0.01511 -0.04213 -0.00155
Ba6 0.01450 0.04375 0.00008
Ba7 0.00080 -0.00364 0.00108
Ba8 -0.00237 -0.00235 0.00073
Ba9 -0.00205 0.00094 0.00519
Ba10 0.00086 0.00371 0.00132
```

For the strain xx, ε∞ xx has the slope (5.030773 − 5.120164)/0.02 = -4.4695. The slope of the inverse is −ε∞⁻¹ (slope) ε∞⁻¹. Here and for the indices, ε∞ is the unstrained one of the permittivity's run, from a mesh of 5×4×2, whose xx, yy, zz, yz, xz and xy are 5.1200, 6.4126, 4.9968, 0.0000, 0.1781, 0.0000. With the light's pairs xx, yy, zz, yz, xz and xy as rows and the strains as columns, and averaged over the symmetry, p with the atoms held is:

```
 0.171   0.081   0.053   0.000  -0.015   0.000
 0.088   0.019  -0.011   0.000   0.037   0.000
 0.069   0.054   0.181   0.000  -0.008   0.000
 0.000   0.000   0.000  -0.054   0.000  -0.002
-0.014  -0.005  -0.006   0.000  -0.036   0.000
 0.000   0.000   0.000  -0.020   0.000  -0.065
```

The strain's forces shift the atoms by the inverse of the force constants times those forces, and the Raman tensors turn the shifts into a further change of ε∞, 4π/V times their product. That adds:

```
-0.101  -0.046  -0.061   0.000   0.022   0.000
-0.488  -0.432  -0.710   0.000   0.100   0.000
 0.029   0.013  -0.022   0.000   0.015   0.000
 0.000   0.000   0.000  -0.012   0.000   0.026
-0.026  -0.019  -0.022   0.000   0.005   0.000
 0.000   0.000   0.000  -0.027   0.000   0.076
```

So the whole tensor is:

```
 0.070   0.035  -0.008   0.000   0.007   0.000
-0.401  -0.412  -0.721   0.000   0.137   0.000
 0.098   0.067   0.159   0.000   0.007   0.000
 0.000   0.000   0.000  -0.066   0.000   0.024
-0.041  -0.024  -0.029   0.000  -0.031   0.000
 0.000   0.000   0.000  -0.047   0.000   0.011
```

The strain zz was repeated from a mesh of 5×5×2, which returned these values of ε∞ for its two senses:

```
5.118314 6.417516 4.953319 0.000000 0.177222 0.000000
5.146746 6.409364 5.042524 0.000000 0.178115 0.000000
```

Its largest entry is p₂₃ = -0.721. The entries with the atoms held miss the crystal's symmetry by up to 0.0001, the tests of the frequencies move the ions' part by up to 0.0042, and an error of 0% in every Raman tensor, half of the largest change that the finer mesh made in a tensor's square, by up to 0.0025. That repeat moves its column by up to 0.0016. In quadrature, and rounded up, that is ±0.006. The cutoff and the size of the strains weren't tested.

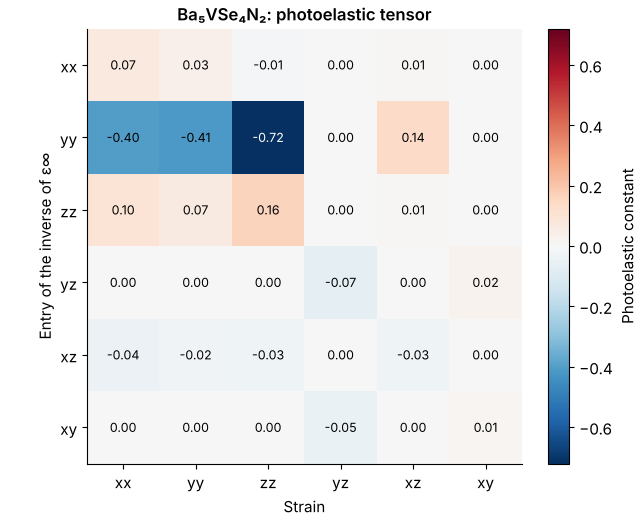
The photoelastic constants of polymorph S1 of Ba5VSe4N2, with the atoms free: the change of each entry of the inverse of ε∞ for each strain.

The same stresses and forces give the elastic constants in GPa, with the atoms free:

```
 79.6   11.7   21.8    0.0    1.4    0.0
 11.7  109.0   14.9    0.0    4.0    0.0
 21.8   14.9   82.6    0.0    3.8    0.0
  0.0    0.0    0.0   17.5    0.0    3.1
  1.4    4.0    3.8    0.0   16.4    0.0
  0.0    0.0    0.0    3.1    0.0   16.6
```

Their inverse gives the strains for a pressure of 1 GPa as -0.9237, -0.7176, -0.8581, 0.0000, 0.4546, 0.0000%. Through p, ε∞ then changes by 0.01976, -0.55390 and 0.06658 along x, y and z, and over 2n that is 0.00437, -0.10937 and 0.01489 in the index for each GPa.

Sound bends light in proportion to n⁶p²/ρv³. The density ρ is 4990 kg/m³, and the speed v of a compression along each axis, taken as √(C/ρ) with that axis's own constant, is 3993, 4674 and 4068 m/s. With the light's polarisation as rows and the sound's direction as columns, the figures in 10⁻¹⁵ s³/kg are:

```
  2.07    0.32    0.02
133.32   88.05  407.82
  3.76    1.09    9.35
```

That leaves out the coupling to shear waves along an axis of low symmetry.

The error bars are numerical, and rounded up. They leave out the functional's own error, which is usually the larger, and all effects of temperature.

These are this log's own runs. The modes and the unstrained crystal's tensors are from those of the earlier logs, whose wall times name their builds.

```
Our DFT code, r²SCAN+rVV10+U with spin, the stress and forces of a strained cell: 24 atoms (P2_1 at rest), 5×5×2 k-points, 500 eV, 27 s (median of 12 runs) on one NVIDIA H100 GPU
Our DFT code, HSE06 with spin, ε∞ of a strained cell: 24 atoms (P2_1 at rest), 3×3×2 k-points, 500 eV, 5.8 min (median of 12 runs) on one NVIDIA H100 GPU
Our DFT code, HSE06 with spin, ε∞ of a strained cell, from a finer mesh: 24 atoms (P2_1 at rest), 5×5×2 k-points, 500 eV, 18.7 min (median of 2 runs) on one NVIDIA H100 GPU
```

Further known sources of error: the size of the finite steps or strains.
